# The defects' optical transitions: Tl2GaRhF6, polymorph S1

The nominal charges in Tl2GaRhF6 are Tl +1, Ga +1, Rh +3 and F -1.

Light moves an electron faster than the atoms can follow. So a defect absorbs at its level's distance from a band plus the energy by which its new charge then relaxes, and emits at that distance less the relaxation of its old one. Each of those relaxation energies needs one charge calculated with the atoms where the other charge had left them.

The supercell of 80 atoms, the settings of VASP's r²SCAN+rVV10, the formation energy and the crystal's chemical potentials are those of the native point defects. There the perfect cell's energy was −1429.0665 eV, and HSE06's band edges gave E_v = 2.542 eV and a gap of 2.13 eV.

In such a cell the atoms screen the old charge q′, and only the electrons screen the new one, q. A unit charge's images cost 0.4525 eV with the electronic permittivity (as DFT gave it for the dielectric response, with principal values of 3.33, 3.81 and 5.73) and 0.1361 eV with the static one, so the relaxed atoms hold a charge p = −q′(1 − 0.1361/0.4525). After Gake, Kumagai, Freysoldt and Oba, the correction is then the old charge's own, less 0.4525(q′ + p)², plus 0.4525(q + p)², less (q + p)C + (q − q′)C′. C is the constant by which the sudden change of potential at the far atoms differs from a point charge's, and C′ is the old charge's such constant, from its table. That point charge is put on the atom with the largest share of the orbital, if that is over a quarter, and otherwise on the defect. A transition's error bar has those two constants' scatter and the two states' change with k. Levels in the gap were taken with common defects first. The list needn't be complete, and some of its defects may be rare.

## The F interstitial (0/−1)

Among the native defects, the two relaxed states gave these values.

| State | E_defect − E_perfect (eV) | Far atoms' constant (V) | E_corr (eV) | E_f against the pure elements, at E_F = 0 (eV) |
|---|---|---|---|---|
| F interstitial at 0 | −4.967 | 0.000 | 0.000 | −2.11 |
| F interstitial at −1 | −1.408 | −0.029 | 0.107 | −0.99 |

At charge 0, with the atoms of charge −1, VASP ended with these iterations and levels, in eV.

```
       N       E                     dE             d eps       ncg     rms          rms(c)
DAV:   1    -0.143387495830E+04   -0.14339E+04   -0.33085E-02   944   0.102E-01    0.188E+00
DAV:   2    -0.143386783441E+04    0.71239E-02   -0.11867E-02   880   0.875E-02    0.864E-01
DAV:   3    -0.143387062004E+04   -0.27856E-02   -0.13175E-03   840   0.541E-02    0.602E-01
DAV:   4    -0.143387082853E+04   -0.20849E-03   -0.79834E-04   800   0.323E-02
   1 F= -.14338708E+04 E0= -.14338646E+04  d E =-.124904E-01  mag=     1.0000

  free  energy   TOTEN  =     -1433.87082853 eV
  energy  without entropy=    -1433.85833811  energy(sigma->0) =    -1433.86458332

 spin component 1
 k-point     1 :       0.2300    0.2700    0.2920
  band No.  band energies     occupation
    359       2.9810      1.00000
    360       2.9963      1.00000
    361       3.0100      1.00000
    362       3.0303      1.00000
    363       3.0847      1.00000
    364       3.0950      1.00000
    365       4.2336      0.00000
    366       4.3001      0.00000
    367       4.4413      0.00000
    368       4.5229      0.00000
    369       4.7965      0.00000
    370       4.9000      0.00000
 spin component 2
 k-point     1 :       0.2300    0.2700    0.2920
  band No.  band energies     occupation
    358       3.1058      1.00000
    359       3.1426      1.00000
    360       3.1539      1.00000
    361       3.2289      0.99894
    362       3.2542      0.90026
    363       3.2635      0.73418
    364       3.2772      0.36662
    365       4.3066      0.00000
    366       4.3693      0.00000
    367       4.5052      0.00000
    368       4.5870      0.00000
    369       4.8484      0.00000
```

This single point took 21 min of wall time on 16 CPU cores. Its potentials at the atoms were these, and are compared with those of the old charge's relaxed cell. Its atoms are F 1 to 49, Ga 50 to 57, Rh 58 to 65 and Tl 66 to 81.

```
       1 -81.2329       2 -81.2307       3 -80.5559       4 -80.5244       5 -81.5710
       6 -81.5264       7 -79.9412       8 -79.8885       9 -80.3137      10 -80.3415
      11 -80.4149      12 -80.4330      13 -81.2344      14 -81.2913      15 -80.8545
      16 -80.8653      17 -81.0408      18 -81.0620      19 -80.0473      20 -80.0595
      21 -80.3877      22 -80.3498      23 -80.0025      24 -80.1086      25 -81.1930
      26 -81.1777      27 -80.5389      28 -80.4696      29 -81.4791      30 -81.5017
      31 -79.9103      32 -79.9420      33 -80.3110      34 -80.2334      35 -80.2618
      36 -80.4276      37 -81.2950      38 -81.3083      39 -80.8171      40 -80.8704
      41 -81.0228      42 -81.0371      43 -80.0828      44 -79.8303      45 -80.2781
      46 -80.2918      47 -79.9895      48 -80.0384      49 -78.4301      50 -71.3371
      51 -70.9748      52 -71.5624      53 -71.0052      54 -71.3553      55 -70.9612
      56 -71.4946      57 -71.0004      58 -74.1353      59 -73.9875      60 -73.8482
      61 -73.8378      62 -73.9340      63 -73.9943      64 -73.8834      65 -73.7952
      66 -91.0880      67 -91.2223      68 -90.8549      69 -91.4666      70 -90.9512
      71 -90.9671      72 -90.9320      73 -91.3791      74 -91.2061      75 -91.2052
      76 -90.9618      77 -90.9487      78 -90.8283      79 -90.3775      80 -90.9654
      81 -91.4318
```

Here p = 0.699, and C = 0.200 V with a scatter of 0.169 V, so the correction is 0.107 − 0.4525 × (−0.301)² + 0.4525 × (0.699)² − (0.699)(0.200) − (+1)(−0.029) = +0.176 eV. Charge 0 then relaxes by (−1433.8646 + (0.176)) − (−1434.0336 + (0.000)) = 0.35 eV. At these atoms the hole is spread widely enough to count as a band's, so the defect's own relaxation energy may be larger than this.

At charge −1, with the atoms of charge 0, VASP ended with these iterations and levels, in eV.

```
       N       E                     dE             d eps       ncg     rms          rms(c)
...
DAV:  32    -0.143005079652E+04    0.33737E-02   -0.44155E-03   936   0.213E-01    0.794E-01
DAV:  33    -0.143004968924E+04    0.11073E-02   -0.20370E-03   688   0.120E-01    0.609E-01
DAV:  34    -0.143004935486E+04    0.33438E-03   -0.42900E-04   528   0.553E-02    0.501E-01
DAV:  35    -0.143004885272E+04    0.50215E-03   -0.30944E-04   480   0.804E-02    0.381E-01
DAV:  36    -0.143004851313E+04    0.33958E-03   -0.22690E-03   840   0.172E-01    0.181E-01
DAV:  37    -0.143004861069E+04   -0.97562E-04   -0.10255E-03   640   0.541E-02
   1 F= -.14300486E+04 E0= -.14300486E+04  d E =-.891382E-09

  free  energy   TOTEN  =     -1430.04861069 eV
  energy  without entropy=    -1430.04861069  energy(sigma->0) =    -1430.04861069

 k-point     1 :       0.2300    0.2700    0.2920
  band No.  band energies     occupation
    359       3.3383      2.00000
    360       3.4869      2.00000
    361       3.6759      2.00000
    362       3.7257      2.00000
    363       4.1148      2.00000
    364       4.2247      2.00000
    365       4.3899      0.00000
    366       4.5856      0.00000
    367       4.8780      0.00000
    368       5.1088      0.00000
    369       5.1618      0.00000
    370       5.1681      0.00000
```

This single point took 4 min of wall time on 16 CPU cores. Its potentials at the atoms were these, and are compared with those of the old charge's relaxed cell. Its atoms are F 1 to 49, Ga 50 to 57, Rh 58 to 65 and Tl 66 to 81.

```
       1 -80.8605       2 -81.2880       3 -80.4879       4 -80.7233       5 -81.2170
       6 -81.6143       7 -80.1026       8 -80.0297       9 -80.3545      10 -80.3033
      11 -80.5370      12 -80.2324      13 -81.2574      14 -81.1303      15 -80.8950
      16 -80.7541      17 -81.1198      18 -80.6064      19 -80.1792      20 -79.9003
      21 -80.3025      22 -80.4713      23 -80.1692      24 -80.2593      25 -81.0701
      26 -81.1896      27 -80.4560      28 -80.6181      29 -81.3221      30 -81.5699
      31 -80.1083      32 -80.1338      33 -80.4090      34 -80.1465      35 -80.3405
      36 -80.4410      37 -81.3325      38 -80.8828      39 -80.8909      40 -80.4564
      41 -81.0549      42 -80.8704      43 -80.1141      44 -79.7920      45 -80.2563
      46 -80.4274      47 -80.1404      48 -80.2228      49 -78.3737      50 -71.2667
      51 -71.0738      52 -71.5115      53 -71.0878      54 -71.3960      55 -71.1248
      56 -71.5281      57 -71.0679      58 -73.2693      59 -73.7670      60 -73.5472
      61 -73.1546      62 -73.2843      63 -73.7419      64 -73.6092      65 -72.7084
      66 -91.1641      67 -91.3867      68 -91.0753      69 -91.0599      70 -91.0965
      71 -91.1628      72 -91.0316      73 -91.3957      74 -91.2393      75 -91.3530
      76 -91.0828      77 -90.4894      78 -91.0342      79 -90.5452      80 -91.1451
      81 -91.4600
```

Here p = 0.000, and C = −0.055 V with a scatter of 0.078 V, so the correction is 0.000 − 0.4525 × (0.000)² + 0.4525 × (−1.000)² − (−1.000)(−0.055) − (−1)(0.000) = +0.397 eV. Charge −1 then relaxes by (−1430.0486 + (0.397)) − (−1430.4745 + (0.107)) = 0.72 eV.

The level is the difference of the two formation energies, −0.99 − (−2.11) = 1.12 eV above the valence band. A carrier spread out at the other charge's atoms, so the marked energies may be only bounds, with no band shape.

| The carrier comes from or goes to the | Zero-phonon line (eV) | Absorption (eV) | Emission (eV) | Width at 300 K (eV) |
|---|---|---|---|---|
| conduction band | 2.13 − 1.12 = 1.00 | 1.00 + 0.35 = 1.35 ± 0.13 or more | 1.00 − 0.72 = 0.29 ± 0.08 |  |
| valence band | 1.12 | 1.12 + 0.72 = 1.84 ± 0.08 | 1.12 − 0.35 = 0.78 ± 0.13 or less |  |

## The Rh vacancy (−1/−2)

Among the native defects, the two relaxed states gave these values.

| State | E_defect − E_perfect (eV) | Far atoms' constant (V) | E_corr (eV) | E_f against the pure elements, at E_F = 0 (eV) |
|---|---|---|---|---|
| Rh vacancy at −1 | 27.164 | 0.176 | 0.312 | 0.95 |
| Rh vacancy at −2 | 30.952 | 0.161 | 0.867 | 2.75 |

At charge −1, with the atoms of charge −2, VASP ended with these iterations and levels, in eV.

```
       N       E                     dE             d eps       ncg     rms          rms(c)
DAV:   1    -0.140158360813E+04   -0.14016E+04   -0.17915E-02   904   0.626E-02    0.171E+00
DAV:   2    -0.140157804625E+04    0.55619E-02   -0.88298E-03   840   0.715E-02    0.509E-01
DAV:   3    -0.140158102397E+04   -0.29777E-02   -0.10012E-03   824   0.449E-02    0.406E-01
DAV:   4    -0.140158103133E+04   -0.73614E-05   -0.25302E-04   784   0.247E-02
   1 F= -.14015810E+04 E0= -.14015770E+04  d E =-.810259E-02  mag=     0.0000

  free  energy   TOTEN  =     -1401.58103133 eV
  energy  without entropy=    -1401.57292875  energy(sigma->0) =    -1401.57698004

 spin component 1
 k-point     1 :       0.2300    0.2700    0.2920
  band No.  band energies     occupation
    351       2.7436      1.00000
    352       2.8637      1.00000
    353       3.0918      1.00000
    354       3.1717      1.00000
    355       3.2399      0.94637
    356       3.2463      0.87650
    357       3.2758      0.17714
    358       3.8573      0.00000
    359       4.3435      0.00000
    360       4.5192      0.00000
    361       4.6210      0.00000
    362       5.0662      0.00000
 spin component 2
 k-point     1 :       0.2300    0.2700    0.2920
  band No.  band energies     occupation
    351       2.5936      1.00000
    352       2.6586      1.00000
    353       3.0639      1.00000
    354       3.1169      1.00000
    355       3.1416      1.00000
    356       3.1479      1.00000
    357       3.7512      0.00000
    358       4.2870      0.00000
    359       4.3569      0.00000
    360       4.4898      0.00000
    361       4.5276      0.00000
    362       5.0577      0.00000
```

This single point took 20 min of wall time on 16 CPU cores. Its potentials at the atoms were these, and are compared with those of the old charge's relaxed cell. Its atoms are F 1 to 48, Ga 49 to 56, Rh 57 to 63 and Tl 64 to 79.

```
       1 -81.4959       2 -81.1089       3 -79.9923       4 -80.5166       5 -81.7745
       6 -81.5385       7 -80.1563       8 -80.1405       9 -80.4558      10 -80.3841
      11 -80.6061      12 -80.7329      13 -81.3093      14 -81.3734      15 -80.9391
      16 -80.9480      17 -81.0751      18 -81.3474      19 -80.3620      20 -80.3516
      21 -80.6598      22 -80.4069      23 -80.2504      24 -80.3292      25 -80.0451
      26 -81.3567      27 -80.7588      28 -80.6949      29 -80.4400      30 -81.4446
      31 -80.0480      32 -80.0502      33 -80.3464      34 -80.4673      35 -80.4115
      36 -79.9555      37 -81.3459      38 -81.5042      39 -81.0213      40 -81.1326
      41 -81.1853      42 -81.1130      43 -80.4154      44 -80.3695      45 -80.5755
      46 -80.2959      47 -80.2110      48 -80.3983      49 -71.5733      50 -71.2299
      51 -71.7336      52 -71.2670      53 -71.2645      54 -70.9229      55 -71.4640
      56 -71.2854      57 -74.3095      58 -73.9361      59 -73.7466      60 -73.9821
      61 -73.9473      62 -73.7359      63 -74.0537      64 -91.4429      65 -91.3294
      66 -91.2638      67 -91.8949      68 -91.1217      69 -91.2083      70 -91.1022
      71 -91.5257      72 -91.2240      73 -91.3863      74 -91.2864      75 -91.8042
      76 -90.9548      77 -91.2396      78 -91.1548      79 -91.4842
```

Here p = 1.398, and C = 0.085 V with a scatter of 0.071 V, so the correction is 0.867 − 0.4525 × (−0.602)² + 0.4525 × (0.398)² − (0.398)(0.085) − (+1)(0.161) = +0.580 eV. Charge −1 then relaxes by (−1401.5770 + (0.580)) − (−1401.9024 + (0.312)) = 0.59 eV.

At charge −2, with the atoms of charge −1, VASP ended with these iterations and levels, in eV.

```
       N       E                     dE             d eps       ncg     rms          rms(c)
DAV:   1    -0.139774189912E+04   -0.13977E+04   -0.31391E-01  1120   0.195E-01    0.484E+00
DAV:   2    -0.139768960109E+04    0.52298E-01   -0.55068E-02  1152   0.169E-01    0.178E+00
DAV:   3    -0.139770950126E+04   -0.19900E-01   -0.97012E-03   960   0.981E-02    0.240E+00
DAV:   4    -0.139770207531E+04    0.74260E-02   -0.19429E-02   872   0.577E-02    0.102E+00
DAV:   5    -0.139770612436E+04   -0.40490E-02   -0.15499E-03   848   0.520E-02    0.122E+00
DAV:   6    -0.139770413188E+04    0.19925E-02   -0.21455E-03   816   0.393E-02
   1 F= -.13977041E+04 E0= -.13976992E+04  d E =-.979079E-02  mag=     1.0000

  free  energy   TOTEN  =     -1397.70413188 eV
  energy  without entropy=    -1397.69434109  energy(sigma->0) =    -1397.69923648

 spin component 1
 k-point     1 :       0.2300    0.2700    0.2920
  band No.  band energies     occupation
    352       3.2956      1.00000
    353       3.3111      1.00000
    354       3.5902      1.00000
    355       3.9080      1.00000
    356       3.9568      1.00000
    357       4.2820      0.70291
    358       4.2971      0.29709
    359       4.4954      0.00000
    360       4.5771      0.00000
    361       5.1345      0.00000
    362       5.1604      0.00000
    363       5.5446      0.00000
 spin component 2
 k-point     1 :       0.2300    0.2700    0.2920
  band No.  band energies     occupation
    351       3.3367      1.00000
    352       3.3562      1.00000
    353       3.5215      1.00000
    354       3.7401      1.00000
    355       3.8393      1.00000
    356       3.8733      1.00000
    357       4.4991      0.00000
    358       4.6519      0.00000
    359       4.7777      0.00000
    360       5.1496      0.00000
    361       5.1925      0.00000
    362       5.2414      0.00000
```

This single point took 26 min of wall time on 16 CPU cores. Its potentials at the atoms were these, and are compared with those of the old charge's relaxed cell. Its atoms are F 1 to 48, Ga 49 to 56, Rh 57 to 63 and Tl 64 to 79.

```
       1 -81.1464       2 -81.1475       3 -80.1159       4 -80.6744       5 -81.4345
       6 -81.6428       7 -80.3430       8 -80.3591       9 -80.5353      10 -80.4046
      11 -80.7687      12 -80.6013      13 -81.3504      14 -81.1747      15 -81.1361
      16 -80.9543      17 -81.1895      18 -80.8412      19 -80.3227      20 -79.9952
      21 -80.5072      22 -80.5507      23 -80.4122      24 -80.4701      25 -80.0741
      26 -81.3328      27 -80.6136      28 -80.8325      29 -80.3910      30 -81.5323
      31 -80.3542      32 -80.3019      33 -80.5138      34 -80.3614      35 -80.5940
      36 -80.1541      37 -81.3949      38 -81.0246      39 -81.1677      40 -80.8640
      41 -81.2633      42 -80.8953      43 -80.4939      44 -80.4206      45 -80.5009
      46 -80.5053      47 -80.4987      48 -80.5982      49 -71.5017      50 -71.3619
      51 -71.6853      52 -71.3026      53 -71.3655      54 -71.1736      55 -71.5313
      56 -71.4231      57 -73.3801      58 -73.7176      59 -73.4792      60 -73.2256
      61 -73.7170      62 -73.5161      63 -72.5858      64 -91.4828      65 -91.5479
      66 -91.4544      67 -91.2077      68 -91.3049      69 -91.3804      70 -91.3302
      71 -91.4654      72 -91.3189      73 -91.5989      74 -91.4378      75 -90.9799
      76 -91.1927      77 -91.4131      78 -91.4177      79 -91.4886
```

Here p = 0.699, and C = −0.154 V with a scatter of 0.120 V, so the correction is 0.312 − 0.4525 × (−0.301)² + 0.4525 × (−1.301)² − (−1.301)(−0.154) − (−1)(0.176) = +1.013 eV. Charge −2 then relaxes by (−1397.6992 + (1.013)) − (−1398.1147 + (0.867)) = 0.56 eV.

The level is the difference of the two formation energies, 2.75 − (0.95) = 1.80 eV above the valence band. At charge −2 an electron is on a host Rh 5.1 Å away. A sudden run had partly filled orbitals, so its energies are doubtful, and there is no band shape.

| The carrier comes from or goes to the | Zero-phonon line (eV) | Absorption (eV) | Emission (eV) | Width at 300 K (eV) |
|---|---|---|---|---|
| conduction band | 2.13 − 1.80 = 0.33 | 0.33 + 0.59 = 0.92 ± 0.10 | 0.33 − 0.56 = −0.23 ± 0.17 (so no light) |  |
| valence band | 1.80 | 1.80 + 0.56 = 2.36 ± 0.17 | 1.80 − 0.59 = 1.21 ± 0.10 |  |

## The Tl-on-Rh antisite (0/−1)

Among the native defects, the two relaxed states gave these values.

| State | E_defect − E_perfect (eV) | Far atoms' constant (V) | E_corr (eV) | E_f against the pure elements, at E_F = 0 (eV) |
|---|---|---|---|---|
| Tl-on-Rh antisite at 0 | −29.760 | 0.000 | 0.000 | −0.93 |
| Tl-on-Rh antisite at −1 | −25.720 | −0.088 | 0.048 | 0.62 |

At charge 0, with the atoms of charge −1, VASP ended with these iterations and levels, in eV.

```
       N       E                     dE             d eps       ncg     rms          rms(c)
DAV:   1    -0.145823541774E+04   -0.14582E+04   -0.31231E-03   464   0.912E-02    0.785E-01
DAV:   2    -0.145823408903E+04    0.13287E-02   -0.37725E-04   392   0.529E-02    0.383E-01
DAV:   3    -0.145823416587E+04   -0.76834E-04   -0.17086E-04   400   0.313E-02
   1 F= -.14582342E+04 E0= -.14582294E+04  d E =-.952861E-02

  free  energy   TOTEN  =     -1458.23416587 eV
  energy  without entropy=    -1458.22463725  energy(sigma->0) =    -1458.22940156

 k-point     1 :       0.2300    0.2700    0.2920
  band No.  band energies     occupation
    357       3.3821      2.00000
    358       3.4368      2.00000
    359       3.4511      2.00000
    360       3.4735      2.00000
    361       3.5098      1.98935
    362       3.5266      1.82767
    363       3.5647      0.18299
    364       4.3343      0.00000
    365       4.6162      0.00000
    366       4.8238      0.00000
    367       5.1551      0.00000
    368       5.3729      0.00000
```

This single point took 20 min of wall time on 16 CPU cores. Its potentials at the atoms were these, and are compared with those of the old charge's relaxed cell. Its atoms are F 1 to 48, Ga 49 to 56, Rh 57 to 63 and Tl 64 to 80.

```
       1 -81.0659       2 -81.0068       3 -80.5883       4 -80.4861       5 -81.4191
       6 -81.3264       7 -79.8203       8 -79.8364       9 -80.0325      10 -80.1870
      11 -80.2118      12 -80.2980      13 -80.9763      14 -81.1052      15 -80.5836
      16 -80.8140      17 -80.8571      18 -80.8721      19 -80.1009      20 -80.0403
      21 -80.3412      22 -80.1999      23 -80.1124      24 -80.1170      25 -80.4723
      26 -81.0150      27 -80.2484      28 -80.3765      29 -80.8505      30 -81.3044
      31 -79.8733      32 -79.7999      33 -80.2262      34 -80.1381      35 -80.3633
      36 -80.7135      37 -81.1301      38 -81.1676      39 -80.7525      40 -80.7033
      41 -80.8101      42 -80.9904      43 -80.0574      44 -80.1367      45 -80.3070
      46 -80.2032      47 -80.0407      48 -80.3026      49 -71.1729      50 -70.8287
      51 -71.3921      52 -70.9953      53 -71.1695      54 -70.9811      55 -71.3651
      56 -71.0002      57 -73.5484      58 -73.6221      59 -73.4228      60 -74.0443
      61 -73.6672      62 -73.3819      63 -73.3210      64 -91.1427      65 -91.0512
      66 -90.9629      67 -91.2827      68 -90.8939      69 -90.7958      70 -90.7311
      71 -91.1877      72 -91.9699      73 -91.1466      74 -91.1567      75 -90.9242
      76 -91.4216      77 -91.0606      78 -90.8529      79 -90.9603      80 -91.1196
```

Here p = 0.699, and C = 0.162 V with a scatter of 0.113 V, so the correction is 0.048 − 0.4525 × (−0.301)² + 0.4525 × (0.699)² − (0.699)(0.162) − (+1)(−0.088) = +0.203 eV. Charge 0 then relaxes by (−1458.2294 + (0.203)) − (−1458.8260 + (0.000)) = 0.80 eV.

At charge −1, with the atoms of charge 0, VASP ended with these iterations and levels, in eV.

```
       N       E                     dE             d eps       ncg     rms          rms(c)
DAV:   1    -0.145420240570E+04   -0.14542E+04   -0.11290E-03   848   0.244E-01    0.108E-01
DAV:   2    -0.145420244745E+04   -0.41745E-04   -0.77338E-04   832   0.575E-02    0.110E-01
DAV:   3    -0.145420243266E+04    0.14790E-04   -0.15685E-04   800   0.317E-02
   1 F= -.14542024E+04 E0= -.14542008E+04  d E =-.332617E-02  mag=     1.0000

  free  energy   TOTEN  =     -1454.20243266 eV
  energy  without entropy=    -1454.19910648  energy(sigma->0) =    -1454.20076957

 spin component 1
 k-point     1 :       0.2300    0.2700    0.2920
  band No.  band energies     occupation
    358       3.6791      1.00000
    359       3.7165      1.00000
    360       3.7399      1.00000
    361       3.8009      1.00000
    362       3.9070      1.00000
    363       4.6698      0.94098
    364       4.7140      0.05902
    365       4.8422      0.00000
    366       4.9225      0.00000
    367       5.4674      0.00000
    368       5.5533      0.00000
    369       5.6099      0.00000
 spin component 2
 k-point     1 :       0.2300    0.2700    0.2920
  band No.  band energies     occupation
    357       3.7411      1.00000
    358       3.7645      1.00000
    359       3.7744      1.00000
    360       3.7977      1.00000
    361       3.8277      1.00000
    362       3.9382      1.00000
    363       4.9324      0.00000
    364       4.9847      0.00000
    365       5.1291      0.00000
    366       5.3346      0.00000
    367       5.5457      0.00000
    368       5.6121      0.00000
```

This single point took 7 min of wall time on 16 CPU cores. Its potentials at the atoms were these, and are compared with those of the old charge's relaxed cell. Its atoms are F 1 to 48, Ga 49 to 56, Rh 57 to 63 and Tl 64 to 80.

```
       1 -81.1471       2 -81.0432       3 -80.4539       4 -80.4673       5 -81.3620
       6 -81.3623       7 -80.0525       8 -80.0569       9 -80.3355      10 -80.2267
      11 -80.3580      12 -80.3505      13 -81.0341      14 -80.8741      15 -80.7884
      16 -80.8440      17 -80.8448      18 -80.8096      19 -80.0762      20 -79.9680
      21 -80.3671      22 -80.4118      23 -80.2807      24 -80.2161      25 -80.3631
      26 -81.0425      27 -80.3998      28 -80.4296      29 -80.7357      30 -81.2964
      31 -80.1031      32 -79.9958      33 -80.2288      34 -80.3390      35 -80.4837
      36 -80.5691      37 -81.1455      38 -81.0681      39 -80.7163      40 -80.7462
      41 -80.9216      42 -80.6698      43 -79.9679      44 -79.8433      45 -80.2740
      46 -80.3177      47 -80.2548      48 -80.2544      49 -71.3020      50 -71.0105
      51 -71.4787      52 -71.0253      53 -71.1939      54 -71.0779      55 -71.3764
      56 -71.0441      57 -73.1631      58 -73.2439      59 -73.0957      60 -73.0976
      61 -73.1876      62 -73.1030      63 -72.6941      64 -91.1845      65 -91.1720
      66 -91.0800      67 -91.0639      68 -91.0830      69 -91.0749      70 -90.9710
      71 -91.0238      72 -91.0622      73 -91.2170      74 -91.2247      75 -91.0566
      76 -90.9738      77 -91.1102      78 -91.0612      79 -91.0854      80 -90.9579
```

Here p = 0.000, and C = −0.160 V with a scatter of 0.150 V, so the correction is 0.000 − 0.4525 × (0.000)² + 0.4525 × (−1.000)² − (−1.000)(−0.160) − (−1)(0.000) = +0.293 eV. Charge −1 then relaxes by (−1454.2008 + (0.293)) − (−1454.7861 + (0.048)) = 0.83 eV.

The level is the difference of the two formation energies, 0.62 − (−0.93) = 1.55 eV above the valence band. At charge −1 an electron is on a host Rh 5.2 Å away. No band shape: the two structures differ by up to 1.4 Å, by a rebuilding or a change of site, so absorption and emission needn't belong to one cycle.

| The carrier comes from or goes to the | Zero-phonon line (eV) | Absorption (eV) | Emission (eV) | Width at 300 K (eV) |
|---|---|---|---|---|
| conduction band | 2.13 − 1.55 = 0.58 | 0.58 + 0.80 = 1.38 ± 0.12 | 0.58 − 0.83 = −0.25 ± 0.16 (so no light) |  |
| valence band | 1.55 | 1.55 + 0.83 = 2.38 ± 0.16 | 1.55 − 0.80 = 0.75 ± 0.12 |  |

## The Tl-on-Rh antisite (−1/−2)

Among the native defects, the two relaxed states gave these values.

| State | E_defect − E_perfect (eV) | Far atoms' constant (V) | E_corr (eV) | E_f against the pure elements, at E_F = 0 (eV) |
|---|---|---|---|---|
| Tl-on-Rh antisite at −1 | −25.720 | −0.088 | 0.048 | 0.62 |
| Tl-on-Rh antisite at −2 | −21.367 | −0.104 | 0.336 | 2.72 |

At charge −1, with the atoms of charge −2, VASP ended with these iterations and levels, in eV.

```
       N       E                     dE             d eps       ncg     rms          rms(c)
DAV:   1    -0.145434835695E+04   -0.14543E+04   -0.16879E-03   912   0.700E-02    0.129E-01
DAV:   2    -0.145434831241E+04    0.44536E-04   -0.17361E-04   800   0.319E-02    0.117E-01
DAV:   3    -0.145434829849E+04    0.13925E-04   -0.75466E-05   800   0.202E-02
   1 F= -.14543483E+04 E0= -.14543477E+04  d E =-.120414E-02  mag=     1.0000

  free  energy   TOTEN  =     -1454.34829849 eV
  energy  without entropy=    -1454.34709435  energy(sigma->0) =    -1454.34769642

 spin component 1
 k-point     1 :       0.2300    0.2700    0.2920
  band No.  band energies     occupation
    358       3.4011      1.00000
    359       3.4837      1.00000
    360       3.5208      1.00000
    361       3.6073      1.00000
    362       3.6233      1.00000
    363       3.6897      1.00000
    364       4.4294      0.00000
    365       4.7157      0.00000
    366       4.9494      0.00000
    367       5.1522      0.00000
    368       5.3725      0.00000
    369       5.5424      0.00000
 spin component 2
 k-point     1 :       0.2300    0.2700    0.2920
  band No.  band energies     occupation
    357       3.5222      1.00000
    358       3.5447      1.00000
    359       3.6128      1.00000
    360       3.6241      1.00000
    361       3.6451      1.00000
    362       3.7085      0.98280
    363       3.7684      0.01720
    364       4.6365      0.00000
    365       4.7317      0.00000
    366       4.9606      0.00000
    367       5.2240      0.00000
    368       5.4876      0.00000
```

This single point took 15 min of wall time on 16 CPU cores. Its potentials at the atoms were these, and are compared with those of the old charge's relaxed cell. Its atoms are F 1 to 48, Ga 49 to 56, Rh 57 to 63 and Tl 64 to 80.

```
       1 -80.9801       2 -81.1251       3 -80.4162       4 -80.3315       5 -81.4474
       6 -81.3488       7 -79.9099       8 -79.9275       9 -79.9918      10 -80.0999
      11 -80.2406      12 -80.3554      13 -80.8887      14 -81.0943      15 -80.5703
      16 -80.5265      17 -80.8126      18 -80.8512      19 -79.9859      20 -80.0125
      21 -80.3112      22 -80.1450      23 -80.1089      24 -80.0868      25 -80.3655
      26 -80.9765      27 -80.5003      28 -80.4359      29 -80.6782      30 -81.1888
      31 -79.8611      32 -79.8649      33 -80.1324      34 -80.1840      35 -80.1799
      36 -80.1140      37 -81.0736      38 -81.1529      39 -80.7740      40 -80.6781
      41 -80.7206      42 -80.9682      43 -80.0521      44 -80.1147      45 -80.3329
      46 -80.0962      47 -80.0085      48 -80.3458      49 -71.1610      50 -70.9434
      51 -71.3848      52 -70.9301      53 -71.1384      54 -70.8968      55 -71.3074
      56 -71.0416      57 -73.3984      58 -73.5413      59 -73.1990      60 -73.5408
      61 -73.5196      62 -73.1984      63 -73.2092      64 -91.2034      65 -91.0855
      66 -91.1259      67 -91.2486      68 -90.9735      69 -90.8087      70 -90.7848
      71 -91.1150      72 -91.6700      73 -91.0886      74 -91.3027      75 -91.0676
      76 -91.3586      77 -91.4590      78 -90.9075      79 -91.0194      80 -91.0576
```

Here p = 1.398, and C = 0.089 V with a scatter of 0.092 V, so the correction is 0.336 − 0.4525 × (−0.602)² + 0.4525 × (0.398)² − (0.398)(0.089) − (+1)(−0.104) = +0.313 eV. Charge −1 then relaxes by (−1454.3477 + (0.313)) − (−1454.7861 + (0.048)) = 0.70 eV.

At charge −2, with the atoms of charge −1, VASP ended with these iterations and levels, in eV.

```
       N       E                     dE             d eps       ncg     rms          rms(c)
DAV:   1    -0.144996710667E+04   -0.14500E+04   -0.34375E-03   456   0.724E-02    0.236E-01
DAV:   2    -0.144996701909E+04    0.87572E-04   -0.32278E-04   400   0.400E-02    0.184E-01
DAV:   3    -0.144996699197E+04    0.27125E-04   -0.12787E-04   400   0.234E-02
   1 F= -.14499670E+04 E0= -.14499670E+04  d E =-.581792E-05

  free  energy   TOTEN  =     -1449.96699197 eV
  energy  without entropy=    -1449.96698615  energy(sigma->0) =    -1449.96698906

 k-point     1 :       0.2300    0.2700    0.2920
  band No.  band energies     occupation
    358       3.6503      2.00000
    359       3.6960      2.00000
    360       3.8683      2.00000
    361       4.0088      2.00000
    362       4.1031      2.00000
    363       4.6501      1.99995
    364       4.7651      0.00005
    365       4.9096      0.00000
    366       5.0841      0.00000
    367       5.4956      0.00000
    368       5.5310      0.00000
    369       5.6632      0.00000
```

This single point took 22 min of wall time on 16 CPU cores. Its potentials at the atoms were these, and are compared with those of the old charge's relaxed cell. Its atoms are F 1 to 48, Ga 49 to 56, Rh 57 to 63 and Tl 64 to 80.

```
       1 -81.0083       2 -81.0505       3 -80.3495       4 -80.5810       5 -81.3590
       6 -81.4195       7 -80.0523       8 -80.0412       9 -80.1880      10 -80.1650
      11 -80.3615      12 -80.3788      13 -81.0108      14 -80.7461      15 -80.6990
      16 -80.4176      17 -80.9413      18 -80.8132      19 -80.1784      20 -79.9639
      21 -80.4170      22 -80.3055      23 -80.2343      24 -80.2940      25 -80.1820
      26 -81.1065      27 -80.1163      28 -80.5001      29 -80.6864      30 -81.3906
      31 -79.9769      32 -79.9507      33 -80.3234      34 -80.1071      35 -80.5081
      36 -80.0973      37 -81.2474      38 -81.0986      39 -80.8722      40 -80.7193
      41 -80.8620      42 -80.5895      43 -80.1848      44 -80.1053      45 -80.2823
      46 -80.3382      47 -80.2181      48 -80.3493      49 -71.2718      50 -71.0134
      51 -71.5009      52 -71.0359      53 -71.1495      54 -71.0016      55 -71.3907
      56 -71.1410      57 -72.8273      58 -73.3232      59 -73.1155      60 -72.4843
      61 -73.4573      62 -73.2131      63 -72.5455      64 -91.1044      65 -91.3206
      66 -91.1702      67 -90.8120      68 -91.1279      69 -91.0128      70 -90.9532
      71 -91.1355      72 -90.6164      73 -91.2839      74 -91.3594      75 -91.1227
      76 -90.8208      77 -91.0886      78 -91.1051      79 -91.1340      80 -91.1642
```

Here p = 0.699, and C = −0.165 V with a scatter of 0.131 V, so the correction is 0.048 − 0.4525 × (−0.301)² + 0.4525 × (−1.301)² − (−1.301)(−0.165) − (−1)(−0.088) = +0.469 eV. Charge −2 then relaxes by (−1449.9670 + (0.469)) − (−1450.4331 + (0.336)) = 0.60 eV.

The level is the difference of the two formation energies, 2.72 − (0.62) = 2.10 eV above the valence band. Between the two relaxed structures the atoms move by ΔQ = √(Σ m Δr²) = 12.25 amu^½ Å, and the furthest by 0.61 Å. At charge −1 an electron is on a host Rh 5.2 Å away. ΔQ counts only the supercell's atoms, so the frequency takes the relaxation energies E′ before any correction, 0.438 eV at charge −1 and 0.466 eV at −2. Taking that one coordinate as harmonic, ħω = ħ√(2E′)/ΔQ is then 4.9 and 5.1 meV. The Huang–Rhys factors, the corrected energies over those, are 142.4 and 117.5. An emission band's width is √(8 ln 2) S_g ħω_g √(coth(ħω_e/2kT)/S_e), where g is the state that it ends in and e the one that it starts from.

| The carrier comes from or goes to the | Zero-phonon line (eV) | Absorption (eV) | Emission (eV) | Width at 300 K (eV) |
|---|---|---|---|---|
| conduction band | 2.13 − 2.10 = 0.03 | 0.03 + 0.70 = 0.73 ± 0.12 | 0.03 − 0.60 = −0.57 ± 0.19 (so no light) |  |
| valence band | 2.10 | 2.10 + 0.60 = 2.70 ± 0.19 | 2.10 − 0.70 = 1.40 ± 0.12 | 0.49 |

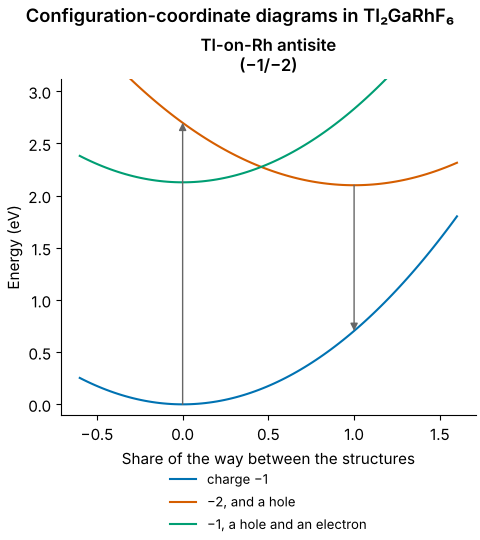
For one transition that has a band shape, each charge state's energy along the straight line between the two relaxed structures, drawn as a parabola through its two calculated points. The arrow up is absorption of an electron from the valence band into the defect, and any arrow down is emission as a hole is caught. The green curve is the blue one raised by the gap.

## Limits

Only two points fix each parabola, so a large change of structure is described roughly. No transition's strength was calculated, nor the rate at which it would pass without light, so these are where bands would lie and not how bright they would be. An absorption above the gap would be hidden by the crystal's own. The error bars leave out the cell's size and the functional. The F interstitial (+1/0) is left out, as the orbital that would be filled or emptied is centred far from the defect.
